# Photoelasticity: ZrBClO3, polymorph S1

The nominal charges in ZrBClO3 are Zr +4, B +3, Cl -1 and O -2.

The modes are from r²SCAN+rVV10, and the response to a field from r²SCAN, in our DFT code.

A strain changes the refractive indices. The photoelastic tensor p is the slope of the inverse of ε∞ against the strain.

The relaxed cell was strained in each of the six ways, in both senses, with the atoms held at their fractional places. The stress in GPa, positive in tension, and the forces in eV/Å are from r²SCAN+rVV10 on a mesh of 4×4×4 k-points. ε∞ is from r²SCAN on a mesh of 3×3×3. Shears are engineering strains, and tensors are listed as xx, yy, zz, yz, xz and xy. Our DFT code returned:

```
strain xx +1%
stress 1.5737 0.6865 1.2196 0.0000 0.0000 0.0000
ε∞ 3.421463 3.408242 3.590310 0.000000 0.000000 0.000000
B1 0.03348 0.00000 0.02338
B2 -0.03348 0.00000 0.02338
B3 0.03348 0.00000 -0.02338
B4 -0.03348 0.00000 -0.02338
O1 -0.06282 -0.00722 0.02046
O2 0.06282 0.00722 -0.02046
O3 -0.02094 0.00000 -0.05902
O4 0.02094 0.00000 0.05902
O5 0.06282 0.00722 0.02046
O6 0.06282 -0.00722 -0.02046
O7 -0.06282 0.00722 -0.02046
O8 0.02094 0.00000 -0.05902
O9 0.06282 -0.00722 0.02046
O10 -0.06282 0.00722 0.02046
O11 -0.06282 -0.00722 -0.02046
O12 -0.02094 0.00000 0.05902
Cl1 -0.05661 0.00000 0.01789
Cl2 0.05661 0.00000 0.01789
Cl3 0.05661 0.00000 -0.01789
Cl4 -0.05661 0.00000 -0.01789
Zr1 0.05890 0.00000 0.07864
Zr2 -0.05890 0.00000 0.07864
Zr3 -0.05890 0.00000 -0.07864
Zr4 0.05890 0.00000 -0.07864

strain xx -1%
stress -1.6773 -0.7205 -1.2871 0.0000 0.0000 0.0000
ε∞ 3.423859 3.409408 3.613558 0.000000 0.000000 0.000000
B1 -0.03396 0.00000 -0.02318
B2 0.03396 0.00000 -0.02318
B3 -0.03396 0.00000 0.02318
B4 0.03396 0.00000 0.02318
O1 0.07025 0.00613 -0.01777
O2 -0.07025 -0.00613 0.01777
O3 0.01946 0.00000 0.06070
O4 -0.01946 0.00000 -0.06070
O5 -0.07025 -0.00613 -0.01777
O6 -0.07025 0.00613 0.01777
O7 0.07025 -0.00613 0.01777
O8 -0.01946 0.00000 0.06070
O9 -0.07025 0.00613 -0.01777
O10 0.07025 -0.00613 -0.01777
O11 0.07025 0.00613 0.01777
O12 0.01946 0.00000 -0.06070
Cl1 0.06619 0.00000 -0.01440
Cl2 -0.06619 0.00000 -0.01440
Cl3 -0.06619 0.00000 0.01440
Cl4 0.06619 0.00000 0.01440
Zr1 -0.06107 0.00000 -0.08140
Zr2 0.06107 0.00000 -0.08140
Zr3 0.06107 0.00000 0.08140
Zr4 -0.06107 0.00000 0.08140

strain yy +1%
stress 0.6811 3.8758 0.5743 0.0000 0.0000 0.0000
ε∞ 3.426172 3.407105 3.597688 0.000000 0.000000 0.000000
B1 0.16403 0.00000 -0.22300
B2 -0.16403 0.00000 -0.22300
B3 0.16403 0.00000 0.22300
B4 -0.16403 0.00000 0.22300
O1 0.00742 0.27939 0.05212
O2 -0.00742 -0.27939 -0.05212
O3 0.00510 0.00000 0.03588
O4 -0.00510 0.00000 -0.03588
O5 -0.00742 -0.27939 0.05212
O6 -0.00742 0.27939 -0.05212
O7 0.00742 -0.27939 -0.05212
O8 -0.00510 0.00000 0.03588
O9 -0.00742 0.27939 0.05212
O10 0.00742 -0.27939 0.05212
O11 0.00742 0.27939 -0.05212
O12 0.00510 0.00000 -0.03588
Cl1 -0.02172 0.00000 -0.00029
Cl2 0.02172 0.00000 -0.00029
Cl3 0.02172 0.00000 0.00029
Cl4 -0.02172 0.00000 0.00029
Zr1 0.06657 0.00000 0.01971
Zr2 -0.06657 0.00000 0.01971
Zr3 -0.06657 0.00000 -0.01971
Zr4 0.06657 0.00000 -0.01971

strain yy -1%
stress -0.7264 -4.1995 -0.6193 0.0000 0.0000 0.0000
ε∞ 3.418879 3.410999 3.606087 0.000000 0.000000 0.000000
B1 -0.17740 0.00000 0.24100
B2 0.17740 0.00000 0.24100
B3 -0.17740 0.00000 -0.24100
B4 0.17740 0.00000 -0.24100
O1 -0.00762 -0.27913 -0.05459
O2 0.00762 0.27913 0.05459
O3 -0.00558 0.00000 -0.03700
O4 0.00558 0.00000 0.03700
O5 0.00762 0.27913 -0.05459
O6 0.00762 -0.27913 0.05459
O7 -0.00762 0.27913 0.05459
O8 0.00558 0.00000 -0.03700
O9 0.00762 -0.27913 -0.05459
O10 -0.00762 0.27913 -0.05459
O11 -0.00762 -0.27913 0.05459
O12 -0.00558 0.00000 0.03700
Cl1 0.02210 0.00000 -0.00018
Cl2 -0.02210 0.00000 -0.00018
Cl3 -0.02210 0.00000 0.00018
Cl4 0.02210 0.00000 0.00018
Zr1 -0.06241 0.00000 -0.01198
Zr2 0.06241 0.00000 -0.01198
Zr3 0.06241 0.00000 0.01198
Zr4 -0.06241 0.00000 0.01198

strain zz +1%
stress 1.2088 0.5831 3.0391 0.0000 0.0000 0.0000
ε∞ 3.416237 3.409026 3.616602 0.000000 0.000000 0.000000
B1 -0.14343 0.00000 0.30128
B2 0.14343 0.00000 0.30128
B3 -0.14343 0.00000 -0.30128
B4 0.14343 0.00000 -0.30128
O1 0.01165 0.03076 0.03515
O2 -0.01165 -0.03076 -0.03515
O3 -0.14536 0.00000 -0.09426
O4 0.14536 0.00000 0.09426
O5 -0.01165 -0.03076 0.03515
O6 -0.01165 0.03076 -0.03515
O7 0.01165 -0.03076 -0.03515
O8 0.14536 0.00000 -0.09426
O9 -0.01165 0.03076 0.03515
O10 0.01165 -0.03076 0.03515
O11 0.01165 0.03076 -0.03515
O12 -0.14536 0.00000 0.09426
Cl1 0.01281 0.00000 0.10687
Cl2 -0.01281 0.00000 0.10687
Cl3 -0.01281 0.00000 -0.10687
Cl4 0.01281 0.00000 -0.10687
Zr1 -0.09126 0.00000 0.26028
Zr2 0.09126 0.00000 0.26028
Zr3 0.09126 0.00000 -0.26028
Zr4 -0.09126 0.00000 -0.26028

strain zz -1%
stress -1.2989 -0.6098 -3.2418 0.0000 0.0000 0.0000
ε∞ 3.429144 3.408498 3.588087 0.000000 0.000000 0.000000
B1 0.16079 0.00000 -0.32221
B2 -0.16079 0.00000 -0.32221
B3 0.16079 0.00000 0.32221
B4 -0.16079 0.00000 0.32221
O1 -0.01209 -0.03090 -0.03469
O2 0.01209 0.03090 0.03469
O3 0.15221 0.00000 0.08722
O4 -0.15221 0.00000 -0.08722
O5 0.01209 0.03090 -0.03469
O6 0.01209 -0.03090 0.03469
O7 -0.01209 0.03090 0.03469
O8 -0.15221 0.00000 0.08722
O9 0.01209 -0.03090 -0.03469
O10 -0.01209 0.03090 -0.03469
O11 -0.01209 -0.03090 0.03469
O12 0.15221 0.00000 -0.08722
Cl1 -0.01930 0.00000 -0.11982
Cl2 0.01930 0.00000 -0.11982
Cl3 0.01930 0.00000 0.11982
Cl4 -0.01930 0.00000 0.11982
Zr1 0.09780 0.00000 -0.27834
Zr2 -0.09780 0.00000 -0.27834
Zr3 -0.09780 0.00000 0.27834
Zr4 0.09780 0.00000 0.27834

strain yz +2%
stress -0.0159 -0.0379 -0.0066 1.3149 0.0000 0.0000
ε∞ 3.423089 3.408679 3.602143 0.017663 0.000000 0.000000
B1 -0.00811 -0.31896 0.00845
B2 0.00811 -0.31896 0.00845
B3 -0.00811 0.31896 -0.00845
B4 0.00811 0.31896 -0.00845
O1 0.09511 0.14404 0.13118
O2 -0.09511 -0.14404 -0.13118
O3 0.00318 -0.07508 0.00334
O4 -0.00318 0.07508 -0.00334
O5 0.10400 0.15472 -0.14024
O6 0.10400 -0.15472 0.14024
O7 0.09511 -0.14404 -0.13118
O8 -0.00318 -0.07508 0.00334
O9 -0.09511 0.14404 0.13118
O10 -0.10400 0.15472 -0.14024
O11 -0.10400 -0.15472 0.14024
O12 0.00318 0.07508 -0.00334
Cl1 -0.00078 0.02319 -0.00148
Cl2 0.00078 0.02319 -0.00148
Cl3 0.00078 -0.02319 0.00148
Cl4 -0.00078 -0.02319 0.00148
Zr1 -0.00139 -0.04644 0.00260
Zr2 0.00139 -0.04644 0.00260
Zr3 0.00139 0.04644 -0.00260
Zr4 -0.00139 0.04644 -0.00260

strain yz -2%
stress -0.0159 -0.0379 -0.0066 -1.3149 0.0000 0.0000
ε∞ 3.423089 3.408679 3.602143 -0.017663 0.000000 0.000000
B1 -0.00811 0.31896 0.00845
B2 0.00811 0.31896 0.00845
B3 -0.00811 -0.31896 -0.00845
B4 0.00811 -0.31896 -0.00845
O1 -0.10400 -0.15472 -0.14024
O2 0.10400 0.15472 0.14024
O3 0.00318 0.07508 0.00334
O4 -0.00318 -0.07508 -0.00334
O5 -0.09511 -0.14404 0.13118
O6 -0.09511 0.14404 -0.13118
O7 -0.10400 0.15472 0.14024
O8 -0.00318 0.07508 0.00334
O9 0.10400 -0.15472 -0.14024
O10 0.09511 -0.14404 0.13118
O11 0.09511 0.14404 -0.13118
O12 0.00318 -0.07508 -0.00334
Cl1 -0.00078 -0.02319 -0.00148
Cl2 0.00078 -0.02319 -0.00148
Cl3 0.00078 0.02319 0.00148
Cl4 -0.00078 0.02319 0.00148
Zr1 -0.00139 0.04644 0.00260
Zr2 0.00139 0.04644 0.00260
Zr3 0.00139 -0.04644 -0.00260
Zr4 -0.00139 -0.04644 -0.00260

strain xz +2%
stress -0.0440 -0.0197 -0.0937 0.0000 2.4284 0.0000
ε∞ 3.422910 3.409185 3.602427 0.000000 0.019054 0.000000
B1 0.08613 0.00000 -0.23215
B2 0.07869 0.00000 0.20088
B3 -0.07869 0.00000 -0.20088
B4 -0.08613 0.00000 0.23215
O1 0.02858 0.04873 0.05306
O2 -0.02858 -0.04873 -0.05306
O3 -0.15512 0.00000 -0.22405
O4 0.15512 0.00000 0.22405
O5 0.02349 0.05217 -0.05371
O6 -0.02858 0.04873 -0.05306
O7 -0.02349 0.05217 0.05371
O8 -0.16925 0.00000 0.24196
O9 0.02349 -0.05217 -0.05371
O10 0.02858 -0.04873 0.05306
O11 -0.02349 -0.05217 0.05371
O12 0.16925 0.00000 -0.24196
Cl1 0.01169 0.00000 0.06370
Cl2 0.01110 0.00000 -0.07153
Cl3 -0.01169 0.00000 -0.06370
Cl4 -0.01110 0.00000 0.07153
Zr1 0.15843 0.00000 -0.15835
Zr2 0.16851 0.00000 0.14173
Zr3 -0.15843 0.00000 0.15835
Zr4 -0.16851 0.00000 -0.14173

strain xz -2%
stress -0.0440 -0.0197 -0.0937 0.0000 -2.4284 0.0000
ε∞ 3.422910 3.409185 3.602427 0.000000 -0.019054 0.000000
B1 -0.07869 0.00000 0.20088
B2 -0.08613 0.00000 -0.23215
B3 0.08613 0.00000 0.23215
B4 0.07869 0.00000 -0.20088
O1 -0.02349 -0.05217 -0.05371
O2 0.02349 0.05217 0.05371
O3 0.16925 0.00000 0.24196
O4 -0.16925 0.00000 -0.24196
O5 -0.02858 -0.04873 0.05306
O6 0.02349 -0.05217 0.05371
O7 0.02858 -0.04873 -0.05306
O8 0.15512 0.00000 -0.22406
O9 -0.02858 0.04873 0.05306
O10 -0.02349 0.05217 -0.05371
O11 0.02858 0.04873 -0.05306
O12 -0.15512 0.00000 0.22406
Cl1 -0.01110 0.00000 -0.07153
Cl2 -0.01169 0.00000 0.06370
Cl3 0.01110 0.00000 0.07153
Cl4 0.01169 0.00000 -0.06370
Zr1 -0.16851 0.00000 0.14173
Zr2 -0.15843 0.00000 -0.15835
Zr3 0.16851 0.00000 -0.14173
Zr4 0.15843 0.00000 0.15835

strain xy +2%
stress -0.0281 -0.0413 -0.0215 0.0000 0.0000 1.2359
ε∞ 3.422559 3.408495 3.602164 0.000000 0.000000 0.007061
B1 -0.00205 0.20349 0.00646
B2 0.00205 -0.20349 0.00646
B3 -0.00205 0.20349 -0.00646
B4 0.00205 -0.20349 -0.00646
O1 0.04914 0.04742 0.10351
O2 -0.04914 -0.04742 -0.10351
O3 -0.00108 -0.05669 0.00138
O4 0.00108 0.05669 -0.00138
O5 -0.04914 -0.04742 0.10351
O6 0.04438 -0.05497 0.10912
O7 -0.04438 0.05497 0.10912
O8 0.00108 0.05669 0.00138
O9 0.04438 -0.05497 -0.10912
O10 -0.04438 0.05497 -0.10912
O11 0.04914 0.04742 -0.10351
O12 -0.00108 -0.05669 -0.00138
Cl1 0.00214 -0.02884 0.00054
Cl2 -0.00214 0.02884 0.00054
Cl3 -0.00214 0.02884 -0.00054
Cl4 0.00214 -0.02884 -0.00054
Zr1 -0.00608 0.06136 -0.00331
Zr2 0.00608 -0.06136 -0.00331
Zr3 0.00608 -0.06136 0.00331
Zr4 -0.00608 0.06136 0.00331

strain xy -2%
stress -0.0281 -0.0413 -0.0215 0.0000 0.0000 -1.2359
ε∞ 3.422559 3.408495 3.602164 0.000000 0.000000 -0.007061
B1 -0.00205 -0.20349 0.00646
B2 0.00205 0.20349 0.00646
B3 -0.00205 -0.20349 -0.00646
B4 0.00205 0.20349 -0.00646
O1 -0.04438 -0.05497 -0.10912
O2 0.04438 0.05497 0.10912
O3 -0.00107 0.05669 0.00138
O4 0.00107 -0.05669 -0.00138
O5 0.04438 0.05497 -0.10912
O6 -0.04914 0.04742 -0.10351
O7 0.04914 -0.04742 -0.10351
O8 0.00107 -0.05669 0.00138
O9 -0.04914 0.04742 0.10351
O10 0.04914 -0.04742 0.10351
O11 -0.04438 -0.05497 0.10912
O12 -0.00107 0.05669 -0.00138
Cl1 0.00214 0.02884 0.00054
Cl2 -0.00214 -0.02884 0.00054
Cl3 -0.00214 -0.02884 -0.00054
Cl4 0.00214 0.02884 -0.00054
Zr1 -0.00608 -0.06136 -0.00331
Zr2 0.00608 0.06136 -0.00331
Zr3 0.00608 0.06136 0.00331
Zr4 -0.00608 -0.06136 0.00331
```

For the strain xx, ε∞ xx has the slope (3.421463 − 3.423859)/0.02 = -0.1198. The slope of the inverse is −ε∞⁻¹ (slope) ε∞⁻¹. Here and for the indices, ε∞ is the unstrained one of the permittivity's run, from a mesh of 3×3×3, whose xx, yy, zz, yz, xz and xy are 3.4243, 3.4128, 3.6031, 0.0000, 0.0000, 0.0000. With the light's pairs xx, yy, zz, yz, xz and xy as rows and the strains as columns, and averaged over the symmetry, p with the atoms held is:

```
 0.010  -0.031   0.055   0.000   0.000   0.000
 0.005   0.017  -0.002   0.000   0.000   0.000
 0.090   0.032  -0.110   0.000   0.000   0.000
 0.000   0.000   0.000  -0.072   0.000   0.000
 0.000   0.000   0.000   0.000  -0.077   0.000
 0.000   0.000   0.000   0.000   0.000  -0.030
```

The strain's forces shift the atoms by the inverse of the force constants times those forces, and the Raman tensors turn the shifts into a further change of ε∞, 4π/V times their product. That adds:

```
 0.105   0.026   0.171   0.000   0.000   0.000
 0.176   0.201   0.164   0.000   0.000   0.000
 0.155   0.079   0.206   0.000   0.000   0.000
 0.000   0.000   0.000  -0.017   0.000   0.000
 0.000   0.000   0.000   0.000  -0.028   0.000
 0.000   0.000   0.000   0.000   0.000  -0.045
```

So the whole tensor is:

```
 0.115  -0.005   0.226   0.000   0.000   0.000
 0.181   0.217   0.162   0.000   0.000   0.000
 0.244   0.111   0.096   0.000   0.000   0.000
 0.000   0.000   0.000  -0.089   0.000   0.000
 0.000   0.000   0.000   0.000  -0.105   0.000
 0.000   0.000   0.000   0.000   0.000  -0.075
```

The strain zz was repeated from a mesh of 4×4×4, which returned these values of ε∞ for its two senses:

```
3.417110 3.412206 3.617007 0.000000 0.000000 0.000000
3.430047 3.411539 3.588535 0.000000 0.000000 0.000000
```

Its largest entry is p₃₁ = 0.244. The entries with the atoms held miss the crystal's symmetry by up to 0.0000, the tests of the frequencies move the ions' part by up to 0.0008, and the Raman tensors' error by up to 0.0032. That repeat moves its column by up to 0.0006. In quadrature, and rounded up, that is ±0.004. The cutoff and the size of the strains weren't tested.

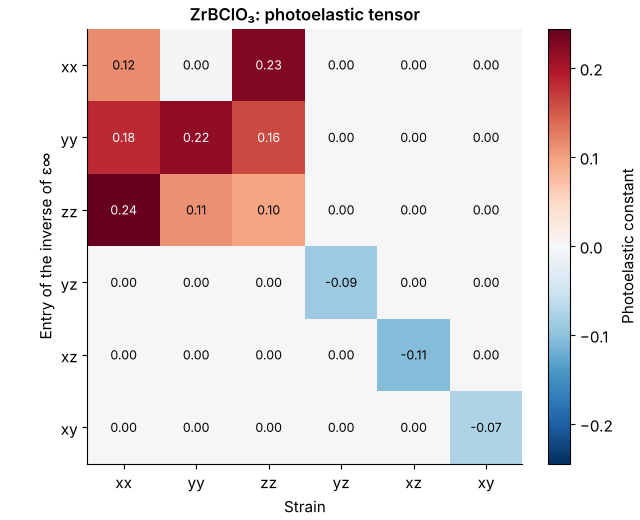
The photoelastic constants of polymorph S1 of ZrBClO3, with the atoms free: the change of each entry of the inverse of ε∞ for each strain.

The same stresses and forces give the elastic constants in GPa, with the atoms free:

```
 42.6   24.2   32.4    0.0    0.0    0.0
 24.2  296.4   33.3    0.0    0.0    0.0
 32.4   33.3   60.7    0.0    0.0    0.0
  0.0    0.0    0.0   42.9    0.0    0.0
  0.0    0.0    0.0    0.0   79.2    0.0
  0.0    0.0    0.0    0.0    0.0   28.5
```

Their inverse gives the strains for a pressure of 1 GPa as -1.8120, -0.1203, -0.6128, 0.0000, 0.0000, 0.0000%. Through p, ε∞ then changes by 0.04066, 0.05286 and 0.06683 along x, y and z, and over 2n that is 0.01099, 0.01431 and 0.01760 in the index for each GPa.

Sound bends light in proportion to n⁶p²/ρv³. The density ρ is 3453 kg/m³, and the speed v of a compression along each axis, taken as √(C/ρ) with that axis's own constant, is 3513, 9265 and 4194 m/s. With the light's polarisation as rows and the sound's direction as columns, the figures in 10⁻¹⁵ s³/kg are:

```
 3.56   0.00   8.06
 8.74   0.68   4.07
18.65   0.21   1.69
```

That leaves out the coupling to shear waves along an axis of low symmetry.

The error bars are numerical, and rounded up. They leave out the functional's own error, which is usually the larger, and all effects of temperature.

```
Our DFT code, r²SCAN+rVV10, the stress and forces of a strained cell: 24 atoms (Pnma at rest), 4×4×4 k-points, 500 eV, 18 s (median of 10 runs) on 16 CPU threads (Intel(R) Xeon(R) Processor @ 2.30GHz)
Our DFT code, r²SCAN, ε∞ of a strained cell: 24 atoms (Pnma at rest), 3×3×3 k-points, 500 eV, 107 s (median of 12 runs) on 16 CPU threads (Intel(R) Xeon(R) Processor @ 2.30GHz)
Our DFT code, r²SCAN+rVV10, the stress and forces of a strained cell: 24 atoms (Pnma at rest), 4×4×4 k-points, 500 eV, 16 s (median of 2 runs) on 16 CPU threads (Intel(R) Xeon(R) Processor)
Our DFT code, r²SCAN, ε∞ of a strained cell, from a finer mesh: 24 atoms (Pnma at rest), 4×4×4 k-points, 500 eV, 3.4 min (median of 2 runs) on 16 CPU threads (Intel(R) Xeon(R) Processor @ 2.30GHz)
```
